# Inelastic neutron scattering: SmMgScInF11, polymorph F2

The nominal charges in SmMgScInF11 are Sm +3, Mg +2, Sc +3, In +3 and F -1.

The phonons here are calculated in the learned interatomic potential that was used for the structure search.

A neutron that creates a phonon loses that phonon's energy, so the scattering at each momentum transfer Q maps the spectrum. For one mode of angular frequency ω and eigenvector e, the strength is |Σ b·exp(−Q·U·Q/2)·(Q·e)/√m|²·(n + 1)·ħ/(2ω). Σ runs over the primitive cell's N atoms, b is the natural element's coherent scattering length in pymatgen's table, U the atom's mean square displacement, m its mass and n the mode's occupation. The dynamical matrix is taken at Q with the atoms' positions in its phases, so e already holds the phase factor through which the atoms interfere. S(Q, E) is the sum of the strengths in an energy bin, averaged over the directions of Q, and divided by N and by the bin's width. Modes under 0.1 THz are left out.

Polymorph F2 is an ensemble of orderings. This covers ordering F2-67 (P1, 45 atoms) and ordering F2-1 (P1, 45 atoms), which stand for 94% and 6% of its weight at 300 K, each for itself and for any uncalculated orderings that are assigned to it.

## Ordering F2-67

The phonons are the learned potential's, from a supercell of 3240 atoms. In each of 40 shells of Q, 0.25 1/Å thick, 100 vectors were drawn at random. The table gives S(Q, E) in thousandths of fm² per meV and atom, averaged over ranges of Q in 1/Å. Empty rows are skipped. Below the optical modes the scattering comes from few of the vectors, and is the least sure. Warming fills the low modes, but its thermal factor also weakens every one-phonon line, so the warm spectrum can lie under the cold one at high energies.

| Energy (meV) | 20 K, Q 0 to 2 | 20 K, Q 2 to 4 | 20 K, Q 4 to 6 | 20 K, Q 6 to 8 | 20 K, Q 8 to 10 | 300 K, Q 2 to 10 |
| --- | --- | --- | --- | --- | --- | --- |
| 0.0 to 2.1 | 0.1 | 1.7 | 6.6 | 5.8 | 113.8 | 239.3 |
| 2.1 to 4.3 | 0.4 | 7.1 | 9.1 | 25.2 | 48.0 | 101.0 |
| 4.3 to 6.4 | 1.5 | 21.5 | 53.4 | 104.8 | 146.7 | 204.6 |
| 6.4 to 8.6 | 1.8 | 29.1 | 70.8 | 139.4 | 199.3 | 220.2 |
| 8.6 to 10.7 | 2.5 | 44.2 | 112.2 | 190.8 | 251.9 | 256.8 |
| 10.7 to 12.9 | 2.4 | 38.0 | 93.2 | 185.9 | 231.1 | 207.4 |
| 12.9 to 15.0 | 3.3 | 41.9 | 99.5 | 181.6 | 250.7 | 189.3 |
| 15.0 to 17.2 | 3.5 | 36.8 | 92.1 | 159.2 | 220.5 | 151.0 |
| 17.2 to 19.3 | 3.7 | 35.8 | 87.9 | 151.9 | 216.4 | 134.1 |
| 19.3 to 21.5 | 2.8 | 24.4 | 61.1 | 110.7 | 155.5 | 90.1 |
| 21.5 to 23.6 | 3.5 | 25.1 | 63.7 | 112.1 | 155.8 | 89.9 |
| 23.6 to 25.8 | 3.4 | 21.4 | 52.4 | 91.1 | 133.8 | 70.9 |
| 25.8 to 27.9 | 3.5 | 24.3 | 55.6 | 100.2 | 147.4 | 77.7 |
| 27.9 to 30.1 | 3.1 | 21.7 | 45.8 | 89.8 | 127.2 | 66.6 |
| 30.1 to 32.2 | 3.0 | 19.7 | 44.6 | 84.9 | 119.6 | 61.4 |
| 32.2 to 34.4 | 2.3 | 17.7 | 41.0 | 71.6 | 109.9 | 54.8 |
| 34.4 to 36.5 | 1.5 | 11.9 | 28.6 | 52.2 | 75.7 | 38.9 |
| 36.5 to 38.7 | 1.2 | 12.3 | 28.6 | 53.4 | 77.6 | 39.4 |
| 38.7 to 40.8 | 0.9 | 8.4 | 20.8 | 34.5 | 55.8 | 27.3 |
| 40.8 to 43.0 | 0.9 | 9.1 | 20.4 | 38.9 | 59.8 | 28.7 |
| 43.0 to 45.1 | 1.1 | 8.1 | 20.9 | 38.5 | 53.4 | 26.3 |
| 45.1 to 47.3 | 1.2 | 9.7 | 24.3 | 43.8 | 66.0 | 31.0 |
| 47.3 to 49.4 | 1.3 | 9.5 | 24.1 | 44.8 | 66.7 | 30.6 |
| 49.4 to 51.6 | 1.1 | 7.3 | 19.8 | 38.2 | 51.4 | 24.6 |
| 51.6 to 53.7 | 1.2 | 7.4 | 21.0 | 41.2 | 54.6 | 25.6 |
| 53.7 to 55.9 | 1.3 | 6.1 | 18.6 | 33.1 | 46.4 | 20.8 |
| 55.9 to 58.0 | 1.4 | 5.6 | 17.1 | 28.0 | 45.6 | 18.9 |
| 58.0 to 60.2 | 0.9 | 4.0 | 12.6 | 20.4 | 31.1 | 12.9 |
| 60.2 to 62.3 | 1.4 | 5.1 | 16.7 | 27.0 | 41.0 | 17.1 |
| 62.3 to 64.5 | 0.7 | 2.7 | 8.7 | 13.9 | 21.2 | 8.4 |
| 64.5 to 66.6 | 0.6 | 2.5 | 8.5 | 12.2 | 18.2 | 7.6 |
| 66.6 to 68.8 | 0.6 | 2.2 | 6.0 | 9.6 | 17.6 | 6.3 |
| 68.8 to 70.9 | 1.1 | 4.0 | 10.7 | 16.6 | 28.7 | 10.2 |
| 70.9 to 73.1 | 0.9 | 3.0 | 8.8 | 13.9 | 22.6 | 8.7 |
| 73.1 to 75.2 | 0.5 | 1.7 | 4.0 | 6.5 | 12.1 | 4.3 |
| 75.2 to 77.4 | 0.7 | 2.4 | 7.2 | 11.8 | 18.3 | 7.0 |
| 77.4 to 79.5 | 0.5 | 1.6 | 5.1 | 7.7 | 12.1 | 4.7 |
| 79.5 to 81.7 | 0.3 | 1.1 | 3.1 | 4.4 | 6.6 | 2.7 |
| 81.7 to 83.8 | 0.0 | 0.1 | 0.5 | 0.3 | 0.7 | 0.3 |

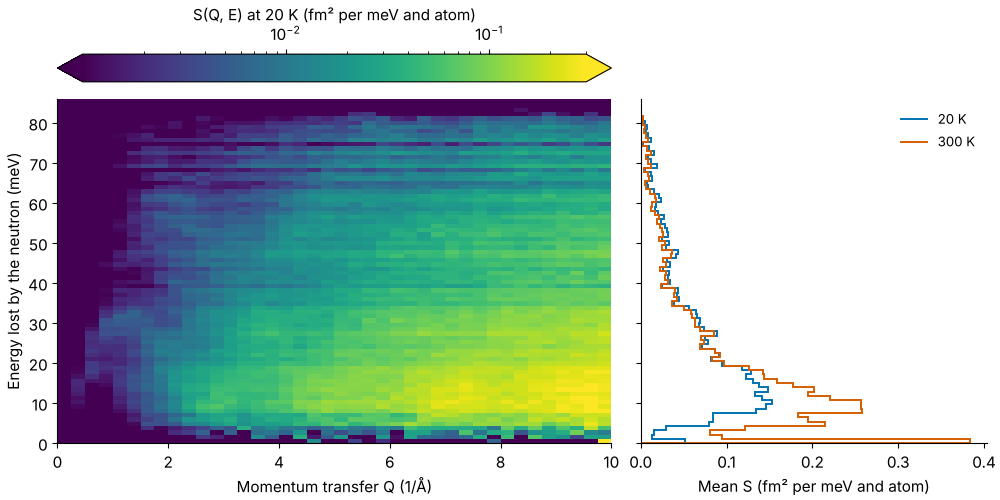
The coherent one-phonon scattering by a powder of ordering F2-67 at 20 K (left, on a logarithmic scale), and its mean over Q from 2 to 10 1/Å at two temperatures (right). The speckle comes from sampling 100 vectors in each shell of Q.

These are the peaks of the mean spectrum at 20 K. A peak is a bin, 1.07 meV wide, that stands over three combined standard errors above the dip between it and any higher one. The search starts after the first bin that lies wholly above 0.1 THz, and at most the ten highest are listed.

| Energy (meV) | THz | S (fm² per meV and atom) | Standard error of S over ten batches of directions |
| --- | --- | --- | --- |
| 10.2 | 2.47 | 0.1535 | ±0.0021 |
| 13.4 | 3.25 | 0.1487 | ±0.0018 |
| 22.0 | 5.33 | 0.0913 | ±0.0015 |
| 27.4 | 6.63 | 0.0887 | ±0.0013 |
| 36.0 | 8.71 | 0.0451 | ±0.0007 |
| 40.3 | 9.74 | 0.0346 | ±0.0007 |
| 44.6 | 10.78 | 0.0344 | ±0.0007 |
| 47.8 | 11.56 | 0.0429 | ±0.0004 |
| 50.0 | 12.08 | 0.0332 | ±0.0009 |
| 52.1 | 12.60 | 0.0313 | ±0.0007 |

## Ordering F2-1

The phonons are the learned potential's, from a supercell of 3240 atoms. In each of 40 shells of Q, 0.25 1/Å thick, 100 vectors were drawn at random. The table gives S(Q, E) in thousandths of fm² per meV and atom, averaged over ranges of Q in 1/Å. Empty rows are skipped. Below the optical modes the scattering comes from few of the vectors, and is the least sure. Warming fills the low modes, but its thermal factor also weakens every one-phonon line, so the warm spectrum can lie under the cold one at high energies.

| Energy (meV) | 20 K, Q 0 to 2 | 20 K, Q 2 to 4 | 20 K, Q 4 to 6 | 20 K, Q 6 to 8 | 20 K, Q 8 to 10 | 300 K, Q 2 to 10 |
| --- | --- | --- | --- | --- | --- | --- |
| 0.0 to 2.1 | 0.1 | 1.7 | 9.0 | 5.9 | 74.4 | 149.4 |
| 2.1 to 4.3 | 0.4 | 8.3 | 9.6 | 19.7 | 52.0 | 103.5 |
| 4.3 to 6.4 | 0.9 | 8.6 | 22.8 | 50.3 | 69.7 | 124.9 |
| 6.4 to 8.5 | 1.7 | 30.1 | 76.7 | 145.4 | 203.4 | 253.6 |
| 8.5 to 10.7 | 2.3 | 44.5 | 114.3 | 208.0 | 271.6 | 286.2 |
| 10.7 to 12.8 | 2.7 | 43.7 | 106.6 | 204.5 | 268.1 | 235.7 |
| 12.8 to 15.0 | 3.3 | 42.4 | 105.0 | 181.6 | 252.0 | 192.6 |
| 15.0 to 17.1 | 3.4 | 36.5 | 88.4 | 158.3 | 217.0 | 148.2 |
| 17.1 to 19.2 | 3.9 | 36.5 | 87.8 | 157.0 | 214.0 | 135.5 |
| 19.2 to 21.4 | 2.9 | 26.3 | 63.9 | 115.9 | 165.9 | 95.9 |
| 21.4 to 23.5 | 3.1 | 22.9 | 55.8 | 101.3 | 147.4 | 81.3 |
| 23.5 to 25.6 | 3.6 | 22.0 | 55.2 | 95.8 | 140.7 | 75.0 |
| 25.6 to 27.8 | 3.2 | 21.6 | 50.2 | 86.6 | 132.8 | 70.0 |
| 27.8 to 29.9 | 3.1 | 22.1 | 47.9 | 90.9 | 126.8 | 67.5 |
| 29.9 to 32.0 | 3.2 | 20.4 | 46.0 | 86.3 | 124.0 | 62.8 |
| 32.0 to 34.2 | 2.1 | 14.2 | 33.5 | 61.5 | 89.1 | 44.5 |
| 34.2 to 36.3 | 1.7 | 14.3 | 34.6 | 64.5 | 90.9 | 47.5 |
| 36.3 to 38.4 | 1.3 | 13.2 | 30.5 | 54.6 | 80.5 | 41.5 |
| 38.4 to 40.6 | 1.0 | 10.6 | 25.8 | 44.2 | 69.2 | 34.2 |
| 40.6 to 42.7 | 0.6 | 5.7 | 13.8 | 27.0 | 39.5 | 19.4 |
| 42.7 to 44.9 | 1.1 | 8.9 | 22.3 | 41.6 | 60.7 | 29.6 |
| 44.9 to 47.0 | 1.3 | 11.2 | 27.0 | 51.7 | 76.0 | 36.1 |
| 47.0 to 49.1 | 1.6 | 12.1 | 30.1 | 56.2 | 82.3 | 39.0 |
| 49.1 to 51.3 | 1.0 | 7.7 | 20.5 | 40.8 | 52.4 | 26.0 |
| 51.3 to 53.4 | 0.9 | 5.8 | 16.6 | 29.8 | 43.2 | 19.6 |
| 53.4 to 55.5 | 1.2 | 5.8 | 17.4 | 30.7 | 44.0 | 19.8 |
| 55.5 to 57.7 | 1.4 | 6.2 | 18.5 | 32.1 | 50.0 | 21.0 |
| 57.7 to 59.8 | 1.1 | 4.3 | 13.6 | 23.3 | 33.7 | 14.7 |
| 59.8 to 61.9 | 0.9 | 3.3 | 11.6 | 17.3 | 27.2 | 11.5 |
| 61.9 to 64.1 | 0.9 | 3.4 | 11.9 | 17.2 | 27.7 | 11.2 |
| 64.1 to 66.2 | 0.7 | 2.8 | 8.7 | 13.6 | 20.2 | 8.2 |
| 66.2 to 68.3 | 0.8 | 2.9 | 8.2 | 12.2 | 22.0 | 7.9 |
| 68.3 to 70.5 | 1.2 | 4.1 | 11.3 | 18.7 | 31.4 | 11.5 |
| 70.5 to 72.6 | 0.8 | 2.2 | 6.9 | 10.9 | 17.7 | 6.6 |
| 72.6 to 74.8 | 0.8 | 3.0 | 7.4 | 11.4 | 20.6 | 7.4 |
| 74.8 to 76.9 | 0.4 | 1.4 | 4.1 | 6.6 | 10.6 | 4.1 |
| 76.9 to 79.0 | 0.5 | 1.7 | 5.2 | 7.9 | 12.8 | 4.9 |
| 79.0 to 81.2 | 0.5 | 1.5 | 5.0 | 7.3 | 11.3 | 4.5 |
| 81.2 to 83.3 | 0.1 | 0.3 | 1.0 | 1.7 | 2.4 | 1.0 |

These are the peaks of the mean spectrum at 20 K. A peak is a bin, 1.07 meV wide, that stands over three combined standard errors above the dip between it and any higher one. The search starts after the first bin that lies wholly above 0.1 THz, and at most the ten highest are listed.

| Energy (meV) | THz | S (fm² per meV and atom) | Standard error of S over ten batches of directions |
| --- | --- | --- | --- |
| 11.2 | 2.71 | 0.1613 | ±0.0032 |
| 25.1 | 6.07 | 0.0847 | ±0.0013 |
| 35.8 | 8.65 | 0.0536 | ±0.0011 |
| 39.0 | 9.43 | 0.0497 | ±0.0012 |
| 47.5 | 11.49 | 0.0498 | ±0.0009 |
| 52.9 | 12.78 | 0.0261 | ±0.0005 |
| 56.1 | 13.56 | 0.0294 | ±0.0007 |
| 63.5 | 15.36 | 0.0222 | ±0.0006 |
| 68.9 | 16.66 | 0.0184 | ±0.0006 |
| 73.2 | 17.69 | 0.0146 | ±0.0004 |

## Limits

As a test, six supercells were drawn from the harmonic phonons' own distribution of displacements, with zero-point motion. This is the rms force that the harmonic constants miss in them, as a share of the whole, at the first of 100, 300 and 600 K where it passes 40%. The test's supercell is smaller than the phonons', and has harmonic constants of its own. A large share need not shift an element's mean frequency much.

| T (K) | All atoms of ordering F2-67 | Sm | Sc | F | Mg | In |
| --- | --- | --- | --- | --- | --- | --- |
| 600 | 39% | 42% | 35% | 38% | 42% | 39% |

| T (K) | All atoms of ordering F2-1 | F | Mg | Sc | In | Sm |
| --- | --- | --- | --- | --- | --- | --- |
| 600 | 39% | 37% | 37% | 38% | 41% | 43% |

The bars cover the sampling alone. Incoherent scattering, absorption, scattering by several phonons and the modes' widths are left out, as is which Q and E an instrument can reach. For these phonons DFT's structure of ordering F2-67 was relaxed afresh in the learned potential, which changed it by 0.5% in volume and up to 0.31 Å in an atom's place. The phonons are those of the result, which can differ from the search's structure too. For Mg in ordering F2-67 42% of the rms force isn't harmonic at 600 K, so that element's motion is rough from there. For Sm in ordering F2-1 43% of the rms force isn't harmonic at 600 K, so that element's motion is rough from there. No separate long-range electric term is added to the phonons, so the splitting of longitudinal from transverse optical modes is missing at Γ and rough near it. Neutrons are strongly absorbed by natural In and Sm, and that absorption is left out. The scattering length of Sm is complex and depends on energy, and one real number is used for it.
